# Thermal conductivity of the lattice: Er3Al4O4F13, polymorph S1

The DFT runs are in VASP (r²SCAN+rVV10).

The nominal charges in Er3Al4O4F13 are Er +3, Al +3, O -2 and F -1.

The phonons here are calculated in the learned interatomic potential that was used for the structure search.

Phonons carry heat in two ways. Each mode travels as a particle until it is scattered, which gives κ = Σ c·v·v·τ/V from its heat capacity c, group velocity v and lifetime τ. Where branches lie closer together than their widths, heat also passes between them like a wave. That second part, the coherence, comes from the terms of the Green–Kubo formula that join two different branches at one wave vector, each weighted by a Lorentzian of their difference in frequency with the sum of their widths. It is negligible in simple crystals, but its share grows with temperature, and it can dominate in large or soft cells. Both need the modes' widths, and so the cubic part of the energy.

## Polymorph S1

The structure (24 atoms in the primitive cell) is at rest in the potential, and its harmonic constants come from a supercell of 3384 atoms.

### How anharmonic it is

Six supercells were drawn at each temperature from the harmonic phonons' own distribution of displacements, with zero-point motion and without modes under 0.3 THz. The measure is the rms of the force that the harmonic constants miss, over the rms of the whole force. The test's supercell is smaller than the phonons', and has harmonic constants of its own. Perturbation theory is taken here to be rough where that passes 0.4.

| T (K) | All atoms | O | F | Al | Er |
| --- | --- | --- | --- | --- | --- |
| 100 | 0.189 | 0.162 | 0.198 | 0.203 | 0.195 |
| 300 | 0.231 | 0.187 | 0.243 | 0.239 | 0.268 |
| 600 | 0.324 | 0.236 | 0.353 | 0.323 | 0.370 |

### Third-order force constants

Each atom of the primitive cell was moved by ±0.03 Å along each axis, together with each atom within 4.97 Å of it, in a supercell of 192 atoms. That took 41,040 supercells. From the force F on a third atom, Φ = −[F(+,+) − F(+,−) − F(−,+) + F(−,−)]/(4h²), where h is the step. The constants were kept for the 25,932 ordered sets of three atoms, the first in the primitive cell, that all lie within that range of one another. They should not depend on the order of the three, and averaging over the orders changed them by 0.43%. They should also sum to zero over any one atom, since moving the whole crystal costs nothing. The cut-off breaks that rule slightly, and restoring it changed them by 0.94%.

### Widths

A mode decays into two others, or merges with one, at a rate given by the golden rule, and its width is that rate over 2π. The sum runs over a mesh of 270 wave vectors, of which 136 are distinct, with tetrahedra for the conservation of energy. Natural isotopes add a width that doesn't depend on temperature. Widths here are full widths in THz, and a lifetime is τ = 1/(2π × width). These are the optical modes at Γ. The rule fails for a mode that is wider than its frequency, and overstates the isotopes' width in a flat branch. No separate long-range electric term is added to the phonons, so the splitting of longitudinal from transverse optical modes is missing at Γ and rough near it.

| Mode | THz | Width at 100 K | 300 K | 600 K | From isotopes | Lifetime at 300 K (ps) |
| --- | --- | --- | --- | --- | --- | --- |
| 4 | 2.05 | 0.0352 | 0.1506 | 0.3160 | 0.0001 | 1.06 |
| 5 | 2.63 | 0.0269 | 0.1190 | 0.2514 | 0.0003 | 1.33 |
| 6 | 2.89 | 0.0367 | 0.1472 | 0.3061 | 0.0003 | 1.08 |
| 7 | 3.16 | 0.0273 | 0.1191 | 0.2509 | 0.0003 | 1.33 |
| 8 | 3.42 | 0.0362 | 0.1563 | 0.3292 | 0.0002 | 1.02 |
| 9 | 3.65 | 0.0371 | 0.1462 | 0.3048 | 0.0004 | 1.09 |
| 10 | 3.96 | 0.0433 | 0.1627 | 0.3381 | 0.0002 | 0.977 |
| 11 | 4.28 | 0.0372 | 0.1483 | 0.3104 | 0.0001 | 1.07 |
| 12 | 4.37 | 0.0428 | 0.1765 | 0.3719 | 0.0000 | 0.902 |
| 13 | 4.84 | 0.0397 | 0.1631 | 0.3441 | 0.0001 | 0.975 |
| 14 | 5.06 | 0.0413 | 0.1627 | 0.3398 | 0.0005 | 0.975 |
| 15 | 5.24 | 0.0283 | 0.1119 | 0.2355 | 0.0000 | 1.42 |
| 16 | 5.39 | 0.0272 | 0.1049 | 0.2204 | 0.0000 | 1.52 |
| 17 | 5.62 | 0.0525 | 0.2152 | 0.4570 | 0.0001 | 0.739 |
| 18 | 5.84 | 0.0577 | 0.1940 | 0.4006 | 0.0001 | 0.820 |
| 19 | 5.97 | 0.0667 | 0.2369 | 0.4933 | 0.0001 | 0.671 |
| 20 | 6.34 | 0.0653 | 0.2273 | 0.4712 | 0.0000 | 0.700 |
| 21 | 6.40 | 0.0683 | 0.2277 | 0.4682 | 0.0000 | 0.699 |
| 22 | 6.55 | 0.0464 | 0.1719 | 0.3632 | 0.0001 | 0.925 |
| 23 | 6.67 | 0.0682 | 0.2325 | 0.4847 | 0.0000 | 0.684 |
| 24 | 6.88 | 0.0621 | 0.2113 | 0.4365 | 0.0000 | 0.753 |
| 25 | 7.08 | 0.0519 | 0.1781 | 0.3708 | 0.0000 | 0.894 |
| 26 | 7.55 | 0.0683 | 0.2370 | 0.4935 | 0.0000 | 0.671 |
| 27 | 7.73 | 0.0843 | 0.2675 | 0.5490 | 0.0000 | 0.595 |
| 28 | 8.13 | 0.0841 | 0.2596 | 0.5309 | 0.0000 | 0.613 |
| 29 | 8.26 | 0.0614 | 0.1983 | 0.4082 | 0.0001 | 0.802 |
| 30 | 8.46 | 0.1129 | 0.3317 | 0.6734 | 0.0001 | 0.480 |
| 31 | 8.54 | 0.1047 | 0.3172 | 0.6482 | 0.0000 | 0.502 |
| 32 | 8.80 | 0.0785 | 0.2495 | 0.5155 | 0.0001 | 0.637 |
| 33 | 9.06 | 0.0933 | 0.3022 | 0.6264 | 0.0001 | 0.527 |
| 34 | 9.21 | 0.0865 | 0.2672 | 0.5497 | 0.0001 | 0.595 |
| 35 | 9.28 | 0.0915 | 0.3088 | 0.6457 | 0.0000 | 0.515 |
| 36 | 9.62 | 0.0954 | 0.2914 | 0.5995 | 0.0002 | 0.546 |
| 37 | 9.90 | 0.0857 | 0.2859 | 0.5973 | 0.0001 | 0.556 |
| 38 | 10.07 | 0.1061 | 0.3115 | 0.6348 | 0.0003 | 0.510 |
| 39 | 10.39 | 0.1065 | 0.3271 | 0.6716 | 0.0001 | 0.486 |
| 40 | 10.55 | 0.0879 | 0.2653 | 0.5453 | 0.0001 | 0.600 |
| 41 | 10.98 | 0.0781 | 0.2346 | 0.4823 | 0.0003 | 0.677 |
| 42 | 11.19 | 0.0883 | 0.2718 | 0.5607 | 0.0000 | 0.586 |
| 43 | 11.45 | 0.1175 | 0.3015 | 0.6030 | 0.0001 | 0.528 |
| 44 | 11.57 | 0.1024 | 0.2935 | 0.5977 | 0.0001 | 0.542 |
| 45 | 12.09 | 0.0905 | 0.2305 | 0.4612 | 0.0001 | 0.690 |
| 46 | 12.24 | 0.1178 | 0.3148 | 0.6347 | 0.0001 | 0.506 |
| 47 | 12.37 | 0.1052 | 0.2853 | 0.5766 | 0.0001 | 0.558 |
| 48 | 12.71 | 0.0893 | 0.2178 | 0.4309 | 0.0001 | 0.731 |
| 49 | 12.90 | 0.0921 | 0.2260 | 0.4480 | 0.0001 | 0.704 |
| 50 | 12.94 | 0.1402 | 0.3412 | 0.6765 | 0.0001 | 0.466 |
| 51 | 13.22 | 0.1661 | 0.3947 | 0.7773 | 0.0000 | 0.403 |
| 52 | 13.60 | 0.1255 | 0.2979 | 0.5876 | 0.0001 | 0.534 |
| 53 | 13.79 | 0.0962 | 0.2395 | 0.4769 | 0.0002 | 0.664 |
| 54 | 14.04 | 0.1557 | 0.3442 | 0.6673 | 0.0001 | 0.462 |
| 55 | 14.19 | 0.1286 | 0.2967 | 0.5808 | 0.0001 | 0.536 |
| 56 | 14.62 | 0.1572 | 0.3381 | 0.6497 | 0.0002 | 0.470 |
| 57 | 14.75 | 0.1696 | 0.3603 | 0.6920 | 0.0001 | 0.442 |
| 58 | 15.17 | 0.1380 | 0.3040 | 0.5906 | 0.0000 | 0.524 |
| 59 | 15.99 | 0.2135 | 0.4526 | 0.8712 | 0.0000 | 0.352 |
| 60 | 16.67 | 0.1722 | 0.3597 | 0.6901 | 0.0002 | 0.442 |
| 61 | 17.13 | 0.2130 | 0.4324 | 0.8206 | 0.0000 | 0.368 |
| 62 | 17.57 | 0.1265 | 0.2811 | 0.5537 | 0.0006 | 0.565 |
| 63 | 17.82 | 0.1976 | 0.3913 | 0.7403 | 0.0000 | 0.407 |
| 64 | 18.88 | 0.1371 | 0.2659 | 0.5012 | 0.0002 | 0.598 |
| 65 | 19.37 | 0.2274 | 0.4231 | 0.7885 | 0.0010 | 0.375 |
| 66 | 19.70 | 0.2743 | 0.4886 | 0.8995 | 0.0000 | 0.326 |
| 67 | 20.94 | 0.2675 | 0.4510 | 0.8141 | 0.0006 | 0.352 |
| 68 | 22.03 | 0.1962 | 0.3643 | 0.6713 | 0.0000 | 0.437 |
| 69 | 23.61 | 0.1310 | 0.2416 | 0.4443 | 0.0000 | 0.659 |
| 70 | 24.50 | 0.1392 | 0.2224 | 0.3895 | 0.0539 | 0.576 |
| 71 | 25.14 | 0.1300 | 0.2017 | 0.3504 | 0.0000 | 0.789 |
| 72 | 25.85 | 0.1438 | 0.2127 | 0.3629 | 0.0141 | 0.702 |

Over the whole mesh at 300 K, with the branches numbered by frequency and the means weighted by heat capacity:

| Branch | Mean THz | Heat capacity (kJ/(m³ K)) | Mean speed (km/s) | Mean width (THz) | Particle conductivity (mW/(m K)) |
| --- | --- | --- | --- | --- | --- |
| 1 | 1.54 | 50.4 | 1.344 | 0.0592 | 202.4 |
| 2 | 1.88 | 50.3 | 1.548 | 0.0614 | 273.9 |
| 3 | 2.25 | 50.1 | 1.296 | 0.0705 | 163.1 |
| 4 | 2.56 | 50.1 | 0.766 | 0.0782 | 28.6 |
| 5 | 2.82 | 50.0 | 0.649 | 0.0836 | 20.7 |
| 6 | 3.05 | 49.9 | 0.593 | 0.0967 | 12.8 |
| 7 | 3.29 | 49.7 | 0.565 | 0.1075 | 10.5 |
| 8 | 3.57 | 49.5 | 0.683 | 0.1325 | 11.1 |
| 9 | 3.88 | 49.3 | 0.778 | 0.1565 | 12.7 |
| 10 | 4.17 | 49.0 | 0.695 | 0.1528 | 10.2 |
| 11 | 4.44 | 48.8 | 0.595 | 0.1566 | 7.5 |
| 12 | 4.66 | 48.6 | 0.667 | 0.1556 | 9.2 |
| 13 | 4.87 | 48.4 | 0.624 | 0.1687 | 7.8 |
| 14 | 5.04 | 48.2 | 0.676 | 0.1597 | 9.1 |
| 15 | 5.24 | 48.0 | 0.563 | 0.1703 | 5.8 |
| 16 | 5.43 | 47.8 | 0.592 | 0.1705 | 6.2 |
| 17 | 5.64 | 47.5 | 0.457 | 0.1820 | 3.8 |
| 18 | 5.81 | 47.3 | 0.467 | 0.1928 | 3.5 |
| 19 | 6.00 | 47.1 | 0.567 | 0.2101 | 4.5 |
| 20 | 6.24 | 46.8 | 0.479 | 0.2118 | 3.3 |
| 21 | 6.40 | 46.6 | 0.464 | 0.2072 | 3.0 |
| 22 | 6.58 | 46.4 | 0.561 | 0.2160 | 4.5 |
| 23 | 6.76 | 46.2 | 0.465 | 0.2182 | 2.9 |
| 24 | 6.95 | 45.9 | 0.555 | 0.2112 | 4.2 |
| 25 | 7.17 | 45.6 | 0.571 | 0.2255 | 4.4 |
| 26 | 7.45 | 45.2 | 0.668 | 0.2352 | 5.2 |
| 27 | 7.67 | 44.9 | 0.662 | 0.2413 | 5.1 |
| 28 | 7.96 | 44.5 | 0.546 | 0.2640 | 3.3 |
| 29 | 8.18 | 44.2 | 0.568 | 0.2590 | 3.4 |
| 30 | 8.37 | 43.9 | 0.466 | 0.2497 | 2.5 |
| 31 | 8.52 | 43.7 | 0.443 | 0.2643 | 2.1 |
| 32 | 8.73 | 43.3 | 0.482 | 0.2610 | 2.6 |
| 33 | 8.95 | 43.0 | 0.518 | 0.2734 | 2.7 |
| 34 | 9.19 | 42.6 | 0.586 | 0.2947 | 3.3 |
| 35 | 9.40 | 42.3 | 0.552 | 0.2809 | 2.8 |
| 36 | 9.57 | 42.0 | 0.527 | 0.2805 | 2.7 |
| 37 | 9.81 | 41.6 | 0.438 | 0.2812 | 1.9 |
| 38 | 10.08 | 41.1 | 0.552 | 0.2837 | 2.8 |
| 39 | 10.35 | 40.7 | 0.621 | 0.3004 | 3.2 |
| 40 | 10.69 | 40.1 | 0.499 | 0.2906 | 2.2 |
| 41 | 10.99 | 39.6 | 0.443 | 0.3087 | 1.6 |
| 42 | 11.34 | 38.9 | 0.467 | 0.2814 | 2.0 |
| 43 | 11.55 | 38.6 | 0.447 | 0.2652 | 1.9 |
| 44 | 11.76 | 38.2 | 0.503 | 0.2816 | 2.2 |
| 45 | 12.00 | 37.7 | 0.466 | 0.2770 | 1.8 |
| 46 | 12.24 | 37.3 | 0.491 | 0.2657 | 2.1 |
| 47 | 12.43 | 37.0 | 0.450 | 0.2530 | 1.9 |
| 48 | 12.61 | 36.6 | 0.385 | 0.2530 | 1.4 |
| 49 | 12.82 | 36.2 | 0.494 | 0.2721 | 2.1 |
| 50 | 13.14 | 35.6 | 0.669 | 0.3256 | 3.1 |
| 51 | 13.42 | 35.1 | 0.595 | 0.3359 | 2.4 |
| 52 | 13.66 | 34.7 | 0.574 | 0.3156 | 2.3 |
| 53 | 13.94 | 34.1 | 0.709 | 0.3461 | 3.1 |
| 54 | 14.19 | 33.7 | 0.566 | 0.3220 | 2.1 |
| 55 | 14.45 | 33.2 | 0.515 | 0.3254 | 2.1 |
| 56 | 14.70 | 32.7 | 0.493 | 0.3176 | 1.7 |
| 57 | 15.05 | 32.1 | 0.639 | 0.3684 | 2.3 |
| 58 | 15.50 | 31.2 | 0.712 | 0.3814 | 2.8 |
| 59 | 16.21 | 29.9 | 0.671 | 0.4379 | 2.1 |
| 60 | 16.65 | 29.1 | 0.905 | 0.4360 | 3.5 |
| 61 | 17.47 | 27.5 | 0.710 | 0.3845 | 2.3 |
| 62 | 17.96 | 26.6 | 0.674 | 0.3553 | 2.1 |
| 63 | 18.37 | 25.9 | 0.775 | 0.3926 | 2.8 |
| 64 | 18.86 | 25.0 | 0.626 | 0.3588 | 1.7 |
| 65 | 19.24 | 24.4 | 0.803 | 0.4037 | 2.4 |
| 66 | 19.98 | 23.1 | 0.635 | 0.3603 | 1.7 |
| 67 | 20.72 | 21.9 | 0.859 | 0.4080 | 2.7 |
| 68 | 22.39 | 19.2 | 1.086 | 0.4140 | 3.8 |
| 69 | 24.04 | 16.8 | 0.646 | 0.2712 | 2.5 |
| 70 | 24.54 | 16.1 | 0.369 | 0.2541 | 0.5 |
| 71 | 25.31 | 15.1 | 0.367 | 0.2181 | 0.7 |
| 72 | 26.07 | 14.1 | 1.482 | 0.2453 | 8.7 |

The heat capacity comes to 2.81 MJ/(m³ K), and the last column to 0.948 W/(m K). The mean mode moves at 0.63 km/s and has a width of 0.24 THz, against a mean spacing between branches of 27.29/72 = 0.38 THz. Weighted by the particle conductivity, the median speed is 2.28 km/s, the median lifetime 3.5 ps and the median mean free path 8.5 nm.

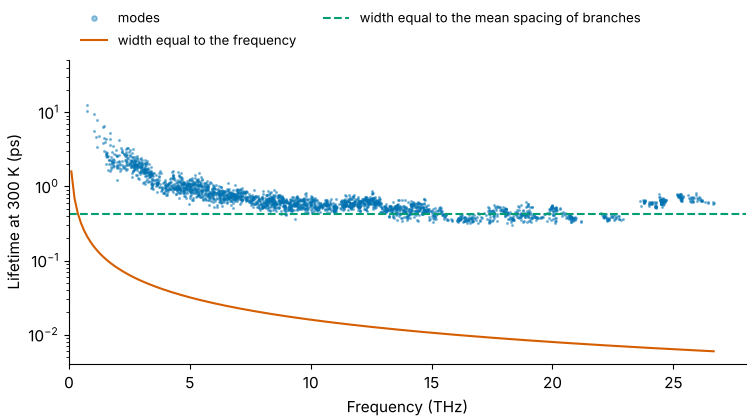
The lifetimes at 300 K of 2,500 modes of S1, picked at random from the mesh's distinct wave vectors. Modes below the dashed line overlap their neighbours, as do some above it where branches crowd. Below the solid line a mode would hardly oscillate, and none of those drawn lies there.

### The conductivity

Conductivities are in W/(m K). x, y and z are the Cartesian axes in which the conventional cell's unit vectors are a = (1.000, 0.000, 0.000), b = (0.039, 0.999, 0.000), c = (0.280, 0.172, 0.945).

| T (K) | xx | yy | zz | yz | xz | xy | Mean as particles | Mean between branches | Mean in total | Width ÷ frequency, capped at 100%, mean by heat capacity |
| --- | --- | --- | --- | --- | --- | --- | --- | --- | --- | --- |
| 50 | 11.467 | 12.432 | 8.695 | −0.647 | 0.066 | −0.690 | 10.852 | 0.012 | 10.865 | 0.3% |
| 100 | 3.727 | 3.936 | 2.815 | −0.201 | 0.036 | −0.136 | 3.389 | 0.103 | 3.493 | 0.9% |
| 150 | 2.367 | 2.458 | 1.842 | −0.123 | 0.003 | −0.046 | 1.993 | 0.230 | 2.223 | 1.4% |
| 200 | 1.885 | 1.931 | 1.524 | −0.096 | −0.012 | −0.014 | 1.436 | 0.343 | 1.780 | 1.9% |
| 300 | 1.520 | 1.534 | 1.310 | −0.074 | −0.020 | 0.010 | 0.948 | 0.507 | 1.454 | 2.9% |
| 400 | 1.370 | 1.377 | 1.233 | −0.064 | −0.021 | 0.019 | 0.717 | 0.609 | 1.327 | 3.8% |
| 500 | 1.285 | 1.294 | 1.194 | −0.058 | −0.020 | 0.023 | 0.579 | 0.678 | 1.257 | 4.7% |
| 600 | 1.229 | 1.242 | 1.168 | −0.054 | −0.019 | 0.025 | 0.486 | 0.727 | 1.213 | 5.6% |
| 750 | 1.174 | 1.195 | 1.144 | −0.050 | −0.017 | 0.027 | 0.392 | 0.779 | 1.171 | 7.0% |
| 900 | 1.138 | 1.165 | 1.128 | −0.046 | −0.015 | 0.028 | 0.328 | 0.816 | 1.144 | 8.4% |

At 300 K the principal values are 1.29, 1.52 and 1.56, and the terms between branches give 35% of the mean. From 300 to 600 K the mean goes as T to the power −0.26, where particles with a classical heat capacity would give −1. The value at 50 K hangs on few modes, and is the least sure.

With the heat capacity C, the mean conductivity gives the diffusivity κ/C, which sets how fast a change of temperature spreads, and the effusivity √(κC), which sets how much heat a surface takes up.

| T (K) | κ (W/(m K)) | C (MJ/(m³ K)) | Diffusivity (mm²/s) | Effusivity (W √s/(m² K)) |
| --- | --- | --- | --- | --- |
| 100 | 3.49 | 1.12 | 3.11 | 1980 |
| 300 | 1.45 | 2.81 | 0.518 | 2020 |
| 600 | 1.21 | 3.39 | 0.358 | 2030 |

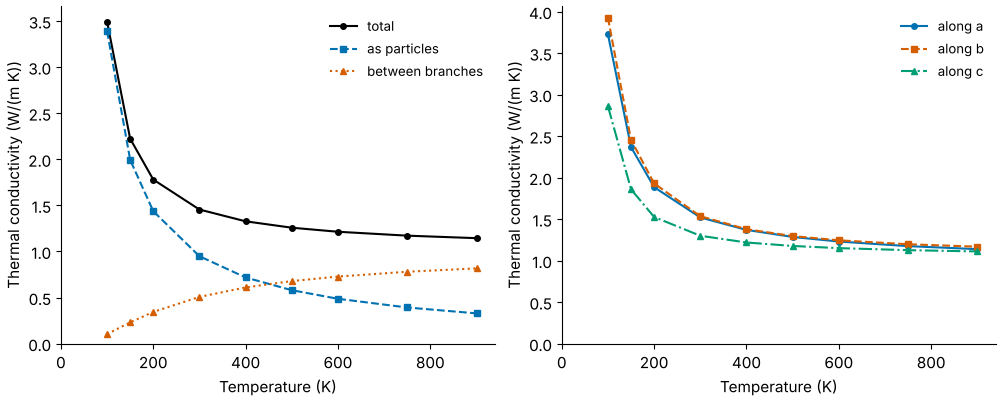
The lattice's thermal conductivity of S1, from the first run (on a mesh, with Lorentzian lines), as the mean over directions with its two parts (left), and in total along the conventional cell's axes (right).

### Which phonons carry it

| Frequency (THz) | Particle conductivity at 300 K (mW/(m K)) |
| --- | --- |
| 0.00 to 1.37 | 367.7 |
| 1.37 to 2.73 | 304.2 |
| 2.73 to 4.10 | 64.8 |
| 4.10 to 5.46 | 52.5 |
| 5.46 to 6.83 | 27.6 |
| 6.83 to 8.19 | 24.6 |
| 8.19 to 9.56 | 18.2 |
| 9.56 to 10.93 | 12.1 |
| 10.93 to 12.29 | 10.9 |
| 12.29 to 13.66 | 12.3 |
| 13.66 to 15.02 | 11.4 |
| 15.02 to 16.39 | 5.8 |
| 16.39 to 17.75 | 6.2 |
| 17.75 to 19.12 | 7.2 |
| 19.12 to 20.49 | 3.8 |
| 20.49 to 21.85 | 2.3 |
| 21.85 to 23.22 | 3.8 |
| 23.22 to 24.58 | 2.8 |
| 24.58 to 25.95 | 2.4 |
| 25.95 to 27.31 | 7.1 |

| Mean free path up to (nm) | Share of the particle conductivity |
| --- | --- |
| 0.24 | 1.4% |
| 0.48 | 9.7% |
| 0.96 | 20.6% |
| 1.9 | 29.5% |
| 3.9 | 39.3% |
| 7.7 | 48.1% |
| 15 | 62.7% |
| 31 | 80.0% |
| 62 | 95.5% |

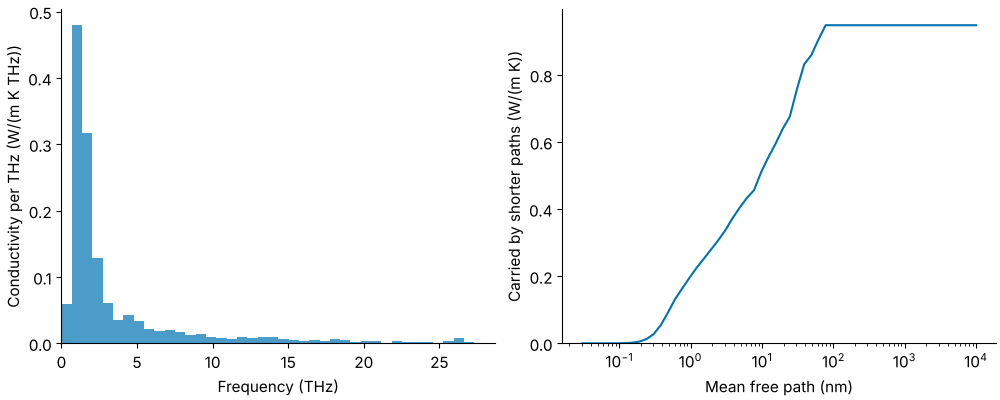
Which phonons of S1 carry the particle part of the conductivity at 300 K, by frequency (left) and accumulated over mean free path (right). Half of it comes from under 1.6 THz, and half from paths shorter than 8.5 nm.

Walls a distance L apart add a rate of about v/L to each mode. This is the mean conductivity with them, taking the terms between branches as unchanged, beside that of an isotopically pure crystal.

| T (K) | Large crystal | L = 10 nm | L = 30 nm | L = 100 nm | L = 1,000 nm | No isotopes |
| --- | --- | --- | --- | --- | --- | --- |
| 100 | 3.49 | 0.962 | 1.52 | 2.25 | 3.24 | 3.50 |
| 300 | 1.45 | 1.04 | 1.20 | 1.34 | 1.44 | 1.46 |
| 600 | 1.21 | 1.07 | 1.14 | 1.18 | 1.21 | 1.21 |

### Convergence

At 300 K, as means over directions in W/(m K):

| Run | Wave vectors | Range of the constants (Å) | As particles | Between branches | Total |
| --- | --- | --- | --- | --- | --- |
| Main | 270 | 4.97 | 0.948 | 0.507 | 1.454 |
| Coarser mesh | 96 | 4.97 | 0.796 | 0.508 | 1.303 |
| Coarser mesh and shorter range | 96 | 4.08 | 0.799 | 0.505 | 1.303 |

The bar below also uses the test against r²SCAN+rVV10 that was made for the thermal expansion, in which the potential's harmonic forces were 1.02 times DFT's, and its anharmonic ones 1.01 times.

The runs' differences give an error bar on the mean at 300 K. Where the finer mesh gives more, what a mesh misses is taken to go as its spacing. The particle part goes as the harmonic constants to the power 3.5, over the square of the cubic ones, and the coherence roughly as the root of the harmonic ones. Scaling each set to match DFT's forces gives the last two rows.

| Source | Arithmetic | Change (W/(m K)) |
| --- | --- | --- |
| Mesh, carried on to an endless one | (1.454 − 1.303)/(∛(270/96) − 1) | 0.367 |
| Range of the constants | 1.303 − 1.303 | 0.000 |
| The potential against DFT, in the particle part | 0.948 × (1.01²/1.02^3.5 − 1) | −0.046 |
| The potential against DFT, in the coherence | 0.507 × (1/√1.02 − 1) | −0.005 |

The root of the sum of their squares is 0.370 W/(m K).

A finite mesh misses the longest sound waves, and relaxation times treat collisions that keep the crystal momentum as if they resisted the flow. Both tend to make the value too low, and leaving out four-phonon scattering and defects makes it too high.

## The polymorph's values

At 300 K the mean is 1.5 ± 0.4 W/(m K). That bar is the mean's alone, and covers the mesh and the range of the third-order constants, and the potential's difference from DFT. It doesn't cover the harmonic supercell's size, four-phonon scattering, the shift of frequencies with temperature or defects, which may matter more.

At 300 K S1 conducts 1.52, 1.53 and 1.30 W/(m K) along its conventional axes a, b and c. Half of its particle part comes from mean free paths under 8.5 nm, and grains of 30 nm would bring the mean down to 1.20 W/(m K).

In S1 a coarser mesh changes the value at 300 K by −10%, so it isn't converged to better than that. No separate long-range electric term is added to the phonons, so the splitting of longitudinal from transverse optical modes is missing at Γ and rough near it. The values are for a perfect crystal, and assume that the phase survives at each temperature.


